# Absorption with the atoms in motion: Cs2SrRhCl7, polymorph S1

The nominal charges in Cs2SrRhCl7 are Cs +1, Sr +2, Rh +3 and Cl -1.

## Absorption with the atoms in motion, of Cs2SrRhCl7 in polymorph S1

Structure: S1 (P21), 22 atoms; these results are for that ordering alone

Displacing a supercell's atoms lets light drive transitions that the static crystal forbids, by momentum or by symmetry, and it shifts and smears the allowed ones. So the independent-particle spectrum of the main supercell of 88 atoms, from the calculation of the gap against temperature, is compared at rest and as displaced for 300 K. Each is VASP's, in r²SCAN+rVV10 at the held density, on a 3×2×2 mesh of 6 distinct wave vectors, with Gaussians of 0.1 eV. It is used up to 6.14 eV, within which the empty bands cover every transition. The density comes from one wave vector and the mesh need not have the crystal's symmetry, so directions that should be alike can differ a little.

### At rest

The least gap on the mesh is 2.1396 eV. VASP printed these diagonal components:

```
  frequency dependent IMAGINARY DIELECTRIC FUNCTION (independent particle, no local field effects) density-density
     E(ev)      X         Y         Z
    1.000000    0.000000    0.000000    0.000000
    1.100000    0.000000    0.000000    0.000000
    1.200000    0.000000    0.000000    0.000000
    1.300000    0.000000    0.000000    0.000000
    1.400000    0.000000    0.000000    0.000000
    1.500000    0.000000    0.000000    0.000000
    1.600000    0.000000    0.000000    0.000000
    1.700000    0.000000    0.000000    0.000000
    1.800000    0.000000    0.000000    0.000000
    1.900000    0.000008    0.000038    0.000004
    2.000000    0.000764    0.002165    0.000202
    2.100000    0.013871    0.021841    0.002152
    2.200000    0.043477    0.045710    0.008201
    2.300000    0.042520    0.038949    0.020387
    2.400000    0.068768    0.062625    0.058014
    2.500000    0.148498    0.102964    0.142019
    2.600000    0.258186    0.166842    0.227116
    2.700000    0.255003    0.169977    0.208587
    2.800000    0.142875    0.125649    0.120676
    2.900000    0.038649    0.047339    0.045046
    3.000000    0.006825    0.019156    0.007812
    3.100000    0.013093    0.029766    0.006134
    3.200000    0.053803    0.023170    0.019543
    3.300000    0.137064    0.029227    0.026916
    3.400000    0.626300    0.085597    0.078714
    3.500000    1.525910    0.184449    0.235768
    3.600000    2.084089    0.491734    0.453827
    3.700000    2.432364    1.445900    0.750870
    3.800000    3.594382    2.541054    1.688673
    3.900000    3.845046    3.806586    3.824874
    4.000000    2.978824    3.745117    6.008362
    4.100000    2.407122    3.268220    4.997110
    4.200000    2.040702    2.565135    3.530121
    4.300000    1.752160    1.956246    2.246573
    4.400000    1.262584    1.336344    1.302677
    4.500000    0.998681    0.881593    0.719682
    4.600000    0.855086    0.595946    0.685860
    4.700000    0.853488    0.459540    0.505678
    4.800000    0.750383    0.334886    0.220186
    4.900000    1.620345    0.267492    0.097227
    5.000000    3.306952    0.186606    0.090668
    5.100000    2.479577    0.461666    0.652439
    5.200000    2.092160    1.873333    1.904591
    5.300000    2.911448    3.089836    2.776093
    5.400000    2.954909    4.018280    3.827867
    5.500000    2.421812    4.038467    5.648221
    5.600000    1.853332    3.717338    6.158329
    5.700000    1.859932    3.233075    3.793926
    5.800000    1.574064    2.866050    1.210735
    5.900000    1.005466    1.800320    0.509143
    6.000000    1.193517    0.774279    0.287875
    6.100000    1.167163    0.448677    0.222189
```

### At 300 K, pattern 1, forward

The least gap on the mesh is 1.6821 eV. VASP printed these diagonal components:

```
  frequency dependent IMAGINARY DIELECTRIC FUNCTION (independent particle, no local field effects) density-density
     E(ev)      X         Y         Z
    1.000000    0.000000    0.000000    0.000000
    1.100000    0.000000    0.000000    0.000000
    1.200000    0.000000    0.000000    0.000000
    1.300000    0.000000    0.000000    0.000000
    1.400000    0.000000    0.000000    0.000001
    1.500000    0.000047    0.000049    0.000064
    1.600000    0.001334    0.001391    0.001341
    1.700000    0.010710    0.010552    0.007692
    1.800000    0.031059    0.031538    0.021046
    1.900000    0.058226    0.051335    0.032375
    2.000000    0.087185    0.062463    0.041329
    2.100000    0.111454    0.076014    0.057807
    2.200000    0.153895    0.092555    0.085152
    2.300000    0.201323    0.114153    0.125496
    2.400000    0.234775    0.126351    0.163896
    2.500000    0.233059    0.150255    0.186291
    2.600000    0.172954    0.156508    0.172046
    2.700000    0.147837    0.118729    0.125821
    2.800000    0.148519    0.116366    0.117665
    2.900000    0.177101    0.138292    0.120555
    3.000000    0.246673    0.161280    0.149861
    3.100000    0.463226    0.211230    0.182347
    3.200000    0.746826    0.289141    0.260197
    3.300000    0.946951    0.417222    0.443603
    3.400000    1.207150    0.596847    0.701000
    3.500000    1.484475    0.826343    0.986168
    3.600000    1.790672    1.110771    1.316782
    3.700000    2.108622    1.370809    1.739656
    3.800000    2.440137    1.792991    2.378823
    3.900000    2.526358    2.228924    3.167725
    4.000000    2.416272    2.362900    3.372404
    4.100000    2.101636    2.213902    2.991521
    4.200000    2.084603    2.266984    2.626595
    4.300000    1.965736    2.028748    2.103971
    4.400000    1.688965    1.693754    1.655083
    4.500000    1.341121    1.286608    1.263946
    4.600000    1.103810    0.943633    0.908209
    4.700000    1.330203    0.771613    0.693282
    4.800000    1.776104    0.717477    0.710945
    4.900000    2.074540    0.920031    1.018679
    5.000000    1.986431    1.184687    1.510787
    5.100000    2.099163    1.427262    1.682242
    5.200000    2.249991    2.039544    1.641363
    5.300000    2.194481    2.588612    2.036632
    5.400000    1.837517    2.901491    3.269521
    5.500000    2.012308    2.951683    4.131124
    5.600000    2.255651    2.761834    3.665757
    5.700000    1.975614    2.252399    2.719239
    5.800000    1.692466    1.952047    1.812431
    5.900000    1.325927    1.542928    1.086516
    6.000000    1.054815    1.312324    0.768186
    6.100000    0.938221    1.033467    0.597688
```

### At 300 K, pattern 1, reversed

The least gap on the mesh is 1.4948 eV. VASP printed these diagonal components:

```
  frequency dependent IMAGINARY DIELECTRIC FUNCTION (independent particle, no local field effects) density-density
     E(ev)      X         Y         Z
    1.000000    0.000000    0.000000    0.000000
    1.100000    0.000000    0.000000    0.000000
    1.200000    0.000000    0.000001    0.000000
    1.300000    0.000064    0.000075    0.000072
    1.400000    0.001391    0.001636    0.001629
    1.500000    0.005433    0.006638    0.006869
    1.600000    0.010892    0.016777    0.012814
    1.700000    0.019707    0.038140    0.019735
    1.800000    0.023956    0.037522    0.024785
    1.900000    0.046079    0.046170    0.027748
    2.000000    0.077625    0.070282    0.044193
    2.100000    0.102027    0.066093    0.068474
    2.200000    0.147776    0.066395    0.080567
    2.300000    0.175555    0.078759    0.116982
    2.400000    0.163920    0.098841    0.177974
    2.500000    0.160711    0.122342    0.193851
    2.600000    0.180552    0.159095    0.162865
    2.700000    0.214930    0.175016    0.128716
    2.800000    0.246250    0.184416    0.108700
    2.900000    0.376431    0.230265    0.112871
    3.000000    0.556724    0.347657    0.131569
    3.100000    0.775123    0.430731    0.193663
    3.200000    1.216569    0.573104    0.329452
    3.300000    1.491417    0.806423    0.526931
    3.400000    1.640618    1.106416    0.787735
    3.500000    1.767854    1.420320    1.149004
    3.600000    1.935688    1.728795    1.704996
    3.700000    2.199358    1.987757    2.472385
    3.800000    2.623216    2.282121    3.087052
    3.900000    2.636299    2.464540    3.261545
    4.000000    2.367327    2.489639    3.256259
    4.100000    2.145165    2.303557    3.081535
    4.200000    1.827669    1.995651    2.439305
    4.300000    1.547384    1.578960    1.730869
    4.400000    1.427350    1.214984    1.260138
    4.500000    1.433117    1.102208    0.995025
    4.600000    1.847901    0.943254    0.757352
    4.700000    2.014388    0.868518    0.715303
    4.800000    1.797326    0.847659    1.014359
    4.900000    1.835653    1.195854    1.419900
    5.000000    1.871733    1.608512    1.822852
    5.100000    2.170862    1.808686    2.152457
    5.200000    2.176576    2.032298    2.780258
    5.300000    2.267359    2.590981    3.260280
    5.400000    2.134989    3.018829    3.280437
    5.500000    1.788978    2.978479    2.876165
    5.600000    1.751351    2.738716    2.434012
    5.700000    1.521994    2.353296    2.312805
    5.800000    1.259836    1.713641    1.470371
    5.900000    1.105961    1.281958    0.738875
    6.000000    1.063725    0.880919    0.532048
    6.100000    0.885948    0.615044    0.514642
```

### At 300 K, pattern 2, forward

The least gap on the mesh is 1.7108 eV. VASP printed these diagonal components:

```
  frequency dependent IMAGINARY DIELECTRIC FUNCTION (independent particle, no local field effects) density-density
     E(ev)      X         Y         Z
    1.000000    0.000000    0.000000    0.000000
    1.100000    0.000000    0.000000    0.000000
    1.200000    0.000000    0.000000    0.000000
    1.300000    0.000000    0.000000    0.000000
    1.400000    0.000000    0.000000    0.000000
    1.500000    0.000006    0.000001    0.000004
    1.600000    0.000274    0.000043    0.000158
    1.700000    0.005528    0.001355    0.001403
    1.800000    0.049839    0.013057    0.006216
    1.900000    0.137398    0.043143    0.018224
    2.000000    0.160519    0.067686    0.045582
    2.100000    0.147532    0.083239    0.081124
    2.200000    0.171839    0.123605    0.106000
    2.300000    0.235288    0.163242    0.129134
    2.400000    0.270799    0.167902    0.164673
    2.500000    0.253357    0.157950    0.191452
    2.600000    0.222676    0.163357    0.206679
    2.700000    0.186448    0.159304    0.176690
    2.800000    0.183933    0.146184    0.131894
    2.900000    0.229431    0.133755    0.123988
    3.000000    0.314496    0.147226    0.139001
    3.100000    0.476743    0.197070    0.217801
    3.200000    0.777847    0.275694    0.378171
    3.300000    1.206503    0.451053    0.571342
    3.400000    1.585754    0.685606    0.824732
    3.500000    1.897212    0.975692    1.206670
    3.600000    2.139098    1.382698    1.683832
    3.700000    2.547096    1.985746    2.326223
    3.800000    2.706360    2.457243    3.135262
    3.900000    2.312821    2.672243    3.458780
    4.000000    2.069675    2.695227    3.090560
    4.100000    1.932544    2.421362    2.742397
    4.200000    1.818356    2.054758    2.369392
    4.300000    1.634001    1.770834    1.660437
    4.400000    1.354221    1.391612    1.153168
    4.500000    1.275082    0.966096    0.880258
    4.600000    1.460539    0.751704    0.759254
    4.700000    1.768633    0.779171    0.761069
    4.800000    1.953985    1.019324    0.830825
    4.900000    2.271863    1.458784    1.164398
    5.000000    2.547931    1.744443    1.637187
    5.100000    2.364530    1.590912    2.280757
    5.200000    2.127063    1.834523    3.030575
    5.300000    1.883172    2.656899    3.295374
    5.400000    1.873065    3.094742    3.175645
    5.500000    1.837040    3.042387    2.620159
    5.600000    1.640485    2.681779    2.442248
    5.700000    1.433638    2.182548    2.324553
    5.800000    1.284509    1.847329    1.742385
    5.900000    1.254830    1.435118    1.125906
    6.000000    1.234859    0.858200    0.667910
    6.100000    1.133345    0.574922    0.482143
```

### At 300 K, pattern 2, reversed

The least gap on the mesh is 1.8630 eV. VASP printed these diagonal components:

```
  frequency dependent IMAGINARY DIELECTRIC FUNCTION (independent particle, no local field effects) density-density
     E(ev)      X         Y         Z
    1.000000    0.000000    0.000000    0.000000
    1.100000    0.000000    0.000000    0.000000
    1.200000    0.000000    0.000000    0.000000
    1.300000    0.000000    0.000000    0.000000
    1.400000    0.000000    0.000000    0.000000
    1.500000    0.000000    0.000000    0.000000
    1.600000    0.000002    0.000001    0.000000
    1.700000    0.000262    0.000094    0.000039
    1.800000    0.006100    0.002770    0.001216
    1.900000    0.039848    0.019335    0.008106
    2.000000    0.089633    0.046796    0.020895
    2.100000    0.117805    0.065154    0.044229
    2.200000    0.157243    0.066374    0.075763
    2.300000    0.196359    0.081330    0.111352
    2.400000    0.210402    0.115042    0.145182
    2.500000    0.196792    0.130398    0.170917
    2.600000    0.191205    0.135536    0.204194
    2.700000    0.224513    0.149098    0.186839
    2.800000    0.244552    0.145904    0.135065
    2.900000    0.234152    0.118195    0.093767
    3.000000    0.305730    0.126310    0.098262
    3.100000    0.507509    0.183756    0.155406
    3.200000    0.885030    0.248450    0.245053
    3.300000    1.286193    0.389143    0.403213
    3.400000    1.599378    0.618110    0.629474
    3.500000    1.753847    0.938697    0.905578
    3.600000    2.028982    1.431876    1.322611
    3.700000    2.381494    1.942752    1.828894
    3.800000    2.589412    2.304917    2.372831
    3.900000    2.552384    2.408110    2.901135
    4.000000    2.268432    2.470365    3.275088
    4.100000    1.956162    2.615167    3.345055
    4.200000    1.804976    2.277449    3.089814
    4.300000    1.626890    1.897063    2.439751
    4.400000    1.535444    1.619013    1.639756
    4.500000    1.342992    1.125850    1.080167
    4.600000    1.222723    0.755650    0.759681
    4.700000    1.584018    0.658672    0.632886
    4.800000    2.279253    0.679209    0.652510
    4.900000    2.449611    0.808379    0.790990
    5.000000    2.063075    1.281895    1.306020
    5.100000    2.247682    1.755869    2.101369
    5.200000    2.153167    2.225814    2.562845
    5.300000    1.935452    2.496861    2.707192
    5.400000    1.932092    2.713394    2.556812
    5.500000    1.805077    2.786780    2.636837
    5.600000    1.667338    2.716074    2.812294
    5.700000    1.729726    2.501282    2.678062
    5.800000    1.614521    1.976668    2.494569
    5.900000    1.403708    1.658622    1.775083
    6.000000    1.207963    1.418665    0.998633
    6.100000    1.022477    1.014695    0.705631
```

### The onset and the weight

VASP's data file has the same curves more finely. Averaged over the three directions, over steps of 0.02 eV, and over each pair of arrangements, they are:

```
E (eV), at rest, pattern 1, pattern 2
1.32 0.0000 0.0001 0.0000
1.34 0.0000 0.0001 0.0000
1.36 0.0000 0.0003 0.0000
1.38 0.0000 0.0005 0.0000
1.40 0.0000 0.0008 0.0000
1.42 0.0000 0.0012 0.0000
1.44 0.0000 0.0016 0.0000
1.46 0.0000 0.0021 0.0000
1.48 0.0000 0.0026 0.0000
1.50 0.0000 0.0032 0.0000
1.52 0.0000 0.0037 0.0000
1.54 0.0000 0.0043 0.0000
1.56 0.0000 0.0051 0.0000
1.58 0.0000 0.0061 0.0000
1.60 0.0000 0.0074 0.0001
1.62 0.0000 0.0091 0.0001
1.64 0.0000 0.0111 0.0003
1.66 0.0000 0.0133 0.0005
1.68 0.0000 0.0155 0.0009
1.70 0.0000 0.0178 0.0015
1.72 0.0000 0.0199 0.0025
1.74 0.0000 0.0220 0.0040
1.76 0.0000 0.0241 0.0062
1.78 0.0000 0.0261 0.0093
1.80 0.0000 0.0283 0.0133
1.82 0.0000 0.0308 0.0182
1.84 0.0000 0.0335 0.0240
1.86 0.0000 0.0365 0.0305
1.88 0.0000 0.0400 0.0374
1.90 0.0000 0.0437 0.0443
1.92 0.0000 0.0476 0.0510
1.94 0.0001 0.0517 0.0572
1.96 0.0002 0.0558 0.0627
1.98 0.0005 0.0599 0.0676
2.00 0.0011 0.0638 0.0718
2.02 0.0020 0.0675 0.0756
2.04 0.0034 0.0709 0.0791
2.06 0.0057 0.0741 0.0825
2.08 0.0087 0.0772 0.0861
2.10 0.0127 0.0803 0.0899
2.12 0.0172 0.0839 0.0940
2.14 0.0221 0.0880 0.0988
2.16 0.0266 0.0928 0.1042
2.18 0.0301 0.0983 0.1102
2.20 0.0324 0.1044 0.1168
2.22 0.0332 0.1109 0.1239
2.24 0.0330 0.1174 0.1312
2.26 0.0325 0.1238 0.1386
2.28 0.0327 0.1298 0.1458
2.30 0.0340 0.1354 0.1528
2.32 0.0372 0.1407 0.1594
2.34 0.0419 0.1458 0.1655
2.36 0.0479 0.1509 0.1709
2.38 0.0551 0.1560 0.1755
2.40 0.0632 0.1609 0.1789
2.42 0.0727 0.1655 0.1812
2.44 0.0840 0.1693 0.1825
2.46 0.0975 0.1721 0.1830
2.48 0.1134 0.1738 0.1832
2.50 0.1313 0.1744 0.1835
2.52 0.1503 0.1740 0.1840
2.54 0.1696 0.1729 0.1849
2.56 0.1880 0.1714 0.1859
2.58 0.2042 0.1695 0.1868
2.60 0.2171 0.1673 0.1872
2.62 0.2257 0.1646 0.1871
2.64 0.2294 0.1615 0.1862
2.66 0.2278 0.1581 0.1848
2.68 0.2215 0.1548 0.1828
2.70 0.2110 0.1519 0.1804
2.72 0.1975 0.1498 0.1778
2.74 0.1821 0.1487 0.1748
2.76 0.1654 0.1489 0.1716
2.78 0.1478 0.1505 0.1681
2.80 0.1297 0.1538 0.1646
2.82 0.1112 0.1586 0.1612
2.84 0.0926 0.1649 0.1583
2.86 0.0747 0.1728 0.1562
2.88 0.0582 0.1821 0.1552
2.90 0.0438 0.1927 0.1557
2.92 0.0321 0.2046 0.1579
2.94 0.0233 0.2179 0.1621
2.96 0.0171 0.2326 0.1685
2.98 0.0133 0.2486 0.1773
3.00 0.0114 0.2657 0.1887
3.02 0.0108 0.2839 0.2027
3.04 0.0113 0.3034 0.2198
3.06 0.0125 0.3247 0.2399
3.08 0.0142 0.3487 0.2633
3.10 0.0164 0.3763 0.2899
3.12 0.0190 0.4082 0.3197
3.14 0.0220 0.4444 0.3524
3.16 0.0253 0.4843 0.3882
3.18 0.0288 0.5265 0.4269
3.20 0.0322 0.5692 0.4686
3.22 0.0355 0.6111 0.5133
3.24 0.0391 0.6517 0.5609
3.26 0.0440 0.6914 0.6112
3.28 0.0519 0.7311 0.6637
3.30 0.0649 0.7722 0.7180
3.32 0.0851 0.8155 0.7731
3.34 0.1147 0.8611 0.8284
3.36 0.1545 0.9086 0.8832
3.38 0.2045 0.9573 0.9372
3.40 0.2640 1.0066 0.9905
3.42 0.3316 1.0565 1.0439
3.44 0.4057 1.1074 1.0986
3.46 0.4844 1.1599 1.1555
3.48 0.5662 1.2147 1.2157
3.50 0.6486 1.2726 1.2799
3.52 0.7291 1.3334 1.3481
3.54 0.8054 1.3969 1.4206
3.56 0.8764 1.4626 1.4973
3.58 0.9433 1.5297 1.5787
3.60 1.0102 1.5980 1.6652
3.62 1.0831 1.6678 1.7574
3.64 1.1686 1.7399 1.8551
3.66 1.2723 1.8154 1.9575
3.68 1.3972 1.8953 2.0629
3.70 1.5444 1.9801 2.1685
3.72 1.7137 2.0694 2.2713
3.74 1.9048 2.1618 2.3680
3.76 2.1181 2.2553 2.4555
3.78 2.3537 2.3469 2.5311
3.80 2.6089 2.4336 2.5935
3.82 2.8769 2.5123 2.6419
3.84 3.1460 2.5807 2.6771
3.86 3.4016 2.6372 2.7002
3.88 3.6302 2.6813 2.7131
3.90 3.8231 2.7135 2.7171
3.92 3.9781 2.7346 2.7137
3.94 4.0972 2.7449 2.7037
3.96 4.1827 2.7446 2.6882
3.98 4.2328 2.7331 2.6681
4.00 4.2409 2.7101 2.6448
4.02 4.1986 2.6760 2.6194
4.04 4.1010 2.6324 2.5928
4.06 3.9517 2.5819 2.5650
4.08 3.7640 2.5278 2.5352
4.10 3.5576 2.4730 2.5018
4.12 3.3526 2.4196 2.4630
4.14 3.1636 2.3681 2.4175
4.16 2.9966 2.3171 2.3643
4.18 2.8488 2.2642 2.3034
4.20 2.7121 2.2063 2.2354
4.22 2.5774 2.1413 2.1615
4.24 2.4379 2.0686 2.0831
4.26 2.2912 1.9897 2.0021
4.28 2.1390 1.9076 1.9200
4.30 1.9852 1.8262 1.8382
4.32 1.8341 1.7484 1.7576
4.34 1.6889 1.6760 1.6785
4.36 1.5513 1.6094 1.6008
4.38 1.4219 1.5479 1.5243
4.40 1.3011 1.4902 1.4489
4.42 1.1901 1.4353 1.3749
4.44 1.0902 1.3824 1.3030
4.46 1.0027 1.3315 1.2343
4.48 0.9285 1.2828 1.1702
4.50 0.8674 1.2372 1.1122
4.52 0.8186 1.1956 1.0616
4.54 0.7805 1.1589 1.0196
4.56 0.7515 1.1277 0.9869
4.58 0.7296 1.1028 0.9643
4.60 0.7124 1.0844 0.9523
4.62 0.6973 1.0723 0.9508
4.64 0.6813 1.0656 0.9593
4.66 0.6618 1.0632 0.9766
4.68 0.6368 1.0635 1.0011
4.70 0.6059 1.0657 1.0310
4.72 0.5700 1.0697 1.0651
4.74 0.5312 1.0771 1.1026
4.76 0.4928 1.0905 1.1436
4.78 0.4593 1.1124 1.1881
4.80 0.4362 1.1446 1.2360
4.82 0.4298 1.1872 1.2864
4.84 0.4463 1.2384 1.3380
4.86 0.4905 1.2948 1.3895
4.88 0.5637 1.3532 1.4403
4.90 0.6628 1.4106 1.4907
4.92 0.7800 1.4656 1.5418
4.94 0.9041 1.5177 1.5946
4.96 1.0219 1.5677 1.6495
4.98 1.1214 1.6164 1.7060
5.00 1.1926 1.6641 1.7634
5.02 1.2303 1.7111 1.8211
5.04 1.2361 1.7571 1.8788
5.06 1.2199 1.8021 1.9372
5.08 1.2001 1.8462 1.9966
5.10 1.2007 1.8902 2.0569
5.12 1.2447 1.9353 2.1168
5.14 1.3474 1.9831 2.1747
5.16 1.5104 2.0350 2.2288
5.18 1.7210 2.0917 2.2779
5.20 1.9567 2.1536 2.3221
5.22 2.1930 2.2198 2.3621
5.24 2.4114 2.2886 2.3990
5.26 2.6039 2.3580 2.4337
5.28 2.7727 2.4255 2.4662
5.30 2.9253 2.4894 2.4956
5.32 3.0693 2.5488 2.5208
5.34 3.2090 2.6035 2.5404
5.36 3.3449 2.6538 2.5535
5.38 3.4756 2.6996 2.5592
5.40 3.5999 2.7400 2.5571
5.42 3.7166 2.7728 2.5475
5.44 3.8234 2.7954 2.5308
5.46 3.9157 2.8057 2.5085
5.48 3.9877 2.8033 2.4825
5.50 4.0345 2.7892 2.4547
5.52 4.0549 2.7656 2.4271
5.54 4.0511 2.7346 2.4007
5.56 4.0262 2.6974 2.3756
5.58 3.9801 2.6532 2.3514
5.60 3.9074 2.6006 2.3266
5.62 3.7991 2.5379 2.2996
5.64 3.6473 2.4644 2.2687
5.66 3.4504 2.3806 2.2325
5.68 3.2166 2.2881 2.1901
5.70 2.9623 2.1889 2.1413
5.72 2.7069 2.0849 2.0864
5.74 2.4667 1.9777 2.0265
5.76 2.2505 1.8687 1.9627
5.78 2.0584 1.7590 1.8958
5.80 1.8842 1.6503 1.8265
5.82 1.7196 1.5440 1.7547
5.84 1.5585 1.4420 1.6804
5.86 1.3995 1.3461 1.6032
5.88 1.2464 1.2586 1.5235
5.90 1.1063 1.1811 1.4422
5.92 0.9873 1.1145 1.3607
5.94 0.8946 1.0588 1.2808
5.96 0.8285 1.0121 1.2041
5.98 0.7839 0.9720 1.1318
6.00 0.7521 0.9354 1.0647
6.02 0.7244 0.8999 1.0034
6.04 0.6953 0.8643 0.9482
6.06 0.6643 0.8288 0.8995
6.08 0.6354 0.7948 0.8576
6.10 0.6133 0.7645 0.8226
```

Each is summed from zero, a row standing for 0.01 eV on either side, and the table gives the photon energy by which the area reaches each value. Areas are used since the mesh leaves spikes in the curve itself.

| Area under ε₂ from zero (eV) | Reached at rest by (eV) | At 300 K, pattern 1 (eV) | At 300 K, pattern 2 (eV) | Shift (meV) |
| --- | --- | --- | --- | --- |
| 0.01 | 2.386 | 1.946 | 2.009 | −409 ± 31 |
| 0.03 | 2.561 | 2.205 | 2.220 | −348 ± 8 |
| 0.1 | 3.342 | 2.658 | 2.629 | −699 ± 14 |
| 0.3 | 3.654 | 3.291 | 3.323 | −347 ± 16 |
| 1 | 3.928 | 3.779 | 3.777 | −150 ± 1 |
| 3 | 5.119 | 4.871 | 4.876 | −245 ± 2 |

The area in each window, in eV, shows how the motion changes the absorption there.

| Window (eV) | At rest | At 300 K |
| --- | --- | --- |
| 1.0 to 1.5 | 0.0000 | 0.0001 ± 0.0001 |
| 1.5 to 2.0 | 0.0000 | 0.0111 ± 0.0018 |
| 2.0 to 2.5 | 0.0201 | 0.0635 ± 0.0033 |
| 2.5 to 3.0 | 0.0681 | 0.0874 ± 0.0005 |
| 3.0 to 3.5 | 0.0674 | 0.3328 ± 0.0148 |
| 3.5 to 4.0 | 1.1469 | 1.0948 ± 0.0196 |
| 4.0 to 4.5 | 1.2128 | 0.9945 ± 0.0030 |
| 4.5 to 5.0 | 0.3403 | 0.6111 ± 0.0008 |
| 5.0 to 5.5 | 1.2306 | 1.1551 ± 0.0024 |
| 5.5 to 6.0 | 1.2276 | 0.9500 ± 0.0011 |

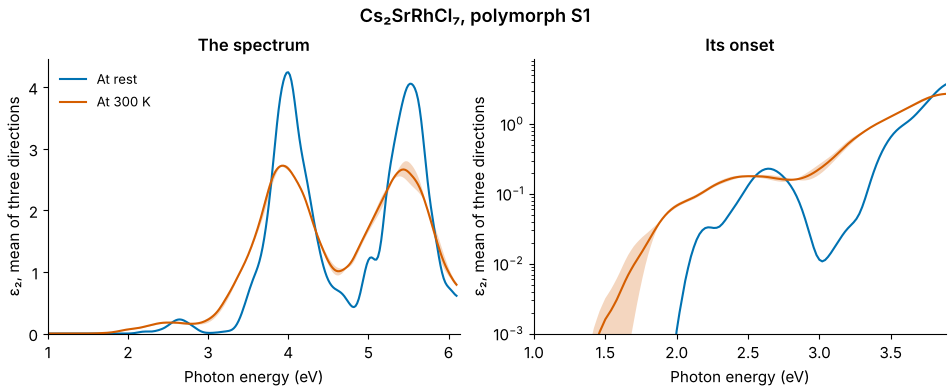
The imaginary part of the permittivity in a supercell of 88 atoms, at rest and displaced as at 300 K, on a linear and a logarithmic scale. The shading spans the two pairs of arrangements. Both curves have the same Gaussian smearing of 0.1 eV.

### Limits

The mesh's least gap at rest is 2.14 eV, against 2.04 eV at the wave vectors where the gap's shift is followed. A mesh this coarse can leave false peaks in either curve, and no finer one was tried.

The smallest areas can follow the smearing's tail and each arrangement's outermost levels, whose least gaps on the mesh are 1.68, 1.49, 1.71 and 1.86 eV. Those depend on the supercell's size, so these shifts aren't the gap's.

Electrons and holes don't interact, the gap is that of r²SCAN+rVV10, and spin–orbit coupling, thermal expansion and polar waves longer than the supercell are left out.

The bars are half the difference between two pairs of arrangements, and at least one in the last digit. They cover sampling alone, and two pairs can agree by chance.

The displacements are those of PET-MAD's harmonic phonons, and DFT's restoring work on them is 1.12 times the harmonic one.

### Wall time and hardware

VASP, r²SCAN+rVV10, self-consistent density and optical spectrum of a supercell of 88 atoms: a median of 50 min of wall time each (35 to 59 over 5 runs, to the nearest minute), on 60 virtual x86-64 CPUs of shared hosts, with one rank on each or on every other one
